# Local structure and the atoms' vibrations: ErAs3O9, polymorph S2

The nominal charges in ErAs3O9 are Er +3, As +5 and O -2.

The phonons here are calculated in the learned interatomic potential that was used for the structure search.

Total scattering and X-ray absorption fine structure see distances between atoms, blurred by vibration. Neighbours tend to move together, so the blur is less than their separate motions would give. For two atoms joined by the unit vector d, the mean square relative displacement is σ² = d·U₁·d + d·U₂·d − 2⟨(d·u₁)(d·u₂)⟩, where U is an atom's own mean square displacement and the last term is summed over all the phonons with their phases.

## Polymorph S2

The phonons are the learned potential's, from a supercell of 3146 atoms and a mesh of 12×8×8 wave vectors. Distances are those of its static structure, with no thermal expansion.

### Near contacts

Each row is a set of contacts that symmetry makes equal, in the first shell of its two elements. Two elements are listed if their shortest distance is within 1.25 times the larger of their nearest-neighbour distances. A shell ends at the widest gap in their distances that begins within 1.35 times the shortest. σ² is in Å². The last column is the share of the two atoms' separate motion at 300 K that their moving together removes.

| Pair | Length (Å) | In the primitive cell | σ² at 20 K | σ² at 100 K | σ² at 200 K | σ² at 300 K | σ² at 450 K | σ² at 600 K | Correlation |
| --- | --- | --- | --- | --- | --- | --- | --- | --- | --- |
| As–O | 1.777 | 12 | 0.0019 | 0.0019 | 0.0020 | 0.0021 | 0.0025 | 0.0030 | 73% |
| As–O | 1.846 | 12 | 0.0023 | 0.0023 | 0.0025 | 0.0029 | 0.0036 | 0.0044 | 63% |
| As–O | 1.848 | 12 | 0.0023 | 0.0023 | 0.0025 | 0.0029 | 0.0036 | 0.0045 | 63% |
| Er–O | 2.266 | 6 | 0.0024 | 0.0027 | 0.0034 | 0.0043 | 0.0059 | 0.0075 | 51% |
| Er–O | 2.289 | 6 | 0.0025 | 0.0028 | 0.0036 | 0.0047 | 0.0063 | 0.0081 | 48% |

Where a shell is narrow, a measurement sees its thermal σ² and the static variance of its lengths added together. By kind, and split at any gap of over 0.2 Å, these are:

| Pair | Contacts in the primitive cell | Mean length (Å) | Static variance (Å²) | Thermal σ² at 20 K (Å²) | At 300 K | Range of lengths (Å) | Range of σ² at 300 K |
| --- | --- | --- | --- | --- | --- | --- | --- |
| As–O | 36 | 1.824 | 0.0011 | 0.0021 | 0.0026 | 1.777 to 1.848 | 0.0021 to 0.0029 |
| Er–O | 12 | 2.278 | 0.0001 | 0.0025 | 0.0045 | 2.266 to 2.289 | 0.0043 to 0.0047 |

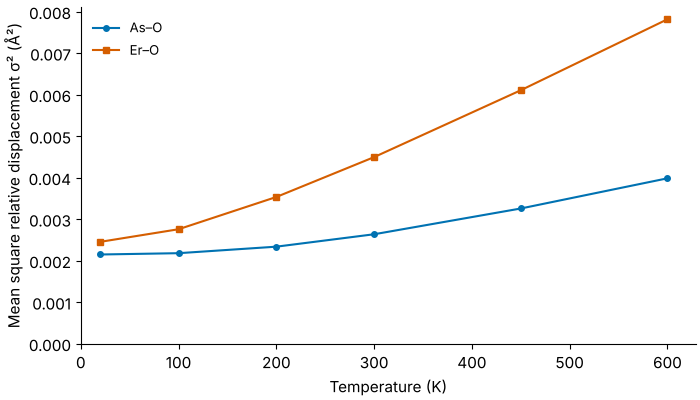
The mean σ² of each kind of near contact in S2. A stiff bond has a small value that rises slowly.

### Pair distribution

Every pair within 13.5 Å adds a Gaussian of variance σ² at its distance. With ρᵢⱼ(r) the pairs of two elements per Å and per atom, each counted from both of its atoms, ρ the atoms per Å³ and w an element's weight, G(r) = Σ wᵢ·wⱼ·ρᵢⱼ(r)/(⟨w⟩²·r) − 4πr·ρ. Here ρ = 1/11.274. For X-rays w is taken as the atomic number, and for neutrons it is the natural element's scattering length in pymatgen's table. At 300 K, in 1/Å²:

| r (Å) | X-rays | neutrons |
| --- | --- | --- |
| 1.20 | −1.34 | −1.34 |
| 1.30 | −1.45 | −1.45 |
| 1.40 | −1.56 | −1.56 |
| 1.50 | −1.67 | −1.67 |
| 1.60 | −1.78 | −1.78 |
| 1.70 | −0.84 | −0.52 |
| 1.80 | 5.14 | 7.27 |
| 1.90 | 1.42 | 2.48 |
| 2.00 | −2.14 | −2.11 |
| 2.10 | −2.21 | −2.24 |
| 2.20 | −0.36 | −0.87 |
| 2.30 | 1.21 | 1.05 |
| 2.40 | −1.60 | −0.47 |
| 2.50 | −2.35 | −0.78 |
| 2.60 | −1.73 | 2.43 |
| 2.70 | 2.07 | 3.25 |
| 2.80 | −0.31 | −0.49 |
| 2.90 | −1.78 | −2.12 |
| 3.00 | −2.94 | −1.85 |
| 3.10 | −2.64 | −1.15 |
| 3.20 | −2.18 | −1.10 |
| 3.30 | −1.45 | −0.38 |
| 3.40 | 0.12 | 1.86 |
| 3.50 | −0.12 | 1.21 |
| 3.60 | 2.78 | −0.27 |
| 3.70 | 13.43 | 0.63 |
| 3.80 | 5.72 | −1.50 |
| 3.90 | −1.93 | −2.77 |
| 4.00 | −2.82 | −2.29 |
| 4.10 | −1.44 | 0.47 |
| 4.20 | 0.67 | 3.17 |
| 4.30 | −1.58 | −0.76 |
| 4.40 | −1.05 | −1.29 |
| 4.50 | 0.59 | 1.13 |
| 4.60 | −0.20 | 1.38 |
| 4.70 | 0.56 | 1.48 |
| 4.80 | 4.64 | 2.99 |
| 4.90 | 3.25 | 0.62 |
| 5.00 | −1.89 | −1.00 |
| 5.10 | −2.93 | −0.08 |
| 5.20 | −4.21 | −1.74 |
| 5.30 | −4.75 | −3.74 |
| 5.40 | −2.82 | −2.61 |
| 5.50 | 0.28 | 0.88 |
| 5.60 | 3.02 | 3.83 |
| 5.70 | 0.48 | 2.79 |
| 5.80 | −2.19 | 1.00 |
| 5.90 | 0.29 | 1.16 |
| 6.00 | 5.76 | 0.05 |
| 6.10 | 4.59 | −0.40 |
| 6.20 | −2.66 | −2.05 |
| 6.30 | −5.03 | −3.10 |
| 6.40 | −5.17 | −3.68 |
| 6.50 | −5.33 | −4.00 |
| 6.60 | −4.76 | −3.60 |
| 6.70 | −1.34 | −1.12 |
| 6.80 | 6.46 | 4.12 |
| 6.90 | 8.29 | 5.84 |
| 7.00 | 2.45 | 4.47 |
| 7.10 | −1.68 | 3.28 |
| 7.20 | −2.52 | 2.15 |
| 7.30 | 0.70 | 1.67 |
| 7.40 | 0.91 | 1.19 |
| 7.50 | −1.53 | 0.39 |
| 7.60 | 1.89 | 0.07 |
| 7.70 | 8.89 | −0.82 |
| 7.80 | 8.47 | −2.37 |
| 7.90 | 2.06 | −3.22 |
| 8.00 | −3.49 | −2.88 |

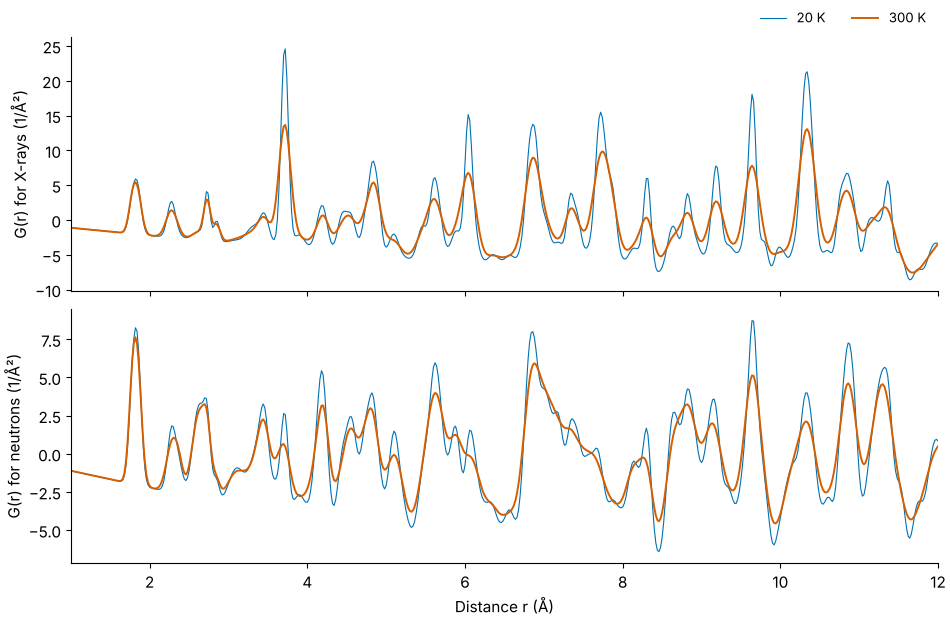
The reduced pair distribution function of S2 at 20 and 300 K, weighted for X-rays and for neutrons. The peaks' widths come from harmonic vibration alone, with no instrument's blur.

### Kinetic energies and isotopes

An atom's kinetic energy K is half of its share of every mode's energy, and its mean force constant is its mass times its mean square angular frequency. K exceeds the classical 3kT/2 by an amount that, when hot, goes as the force constant over the mass, so among one element's sites the stiffest draws the heavy isotopes most. Modes too soft to count elsewhere are given their classical energy here. For a nominal isotope one unit heavier than the element's mean mass m, whether or not it has one, ln β = (K/kT − 3/2)/(m + 1), to first order in the mass. For the first site below at 300 K that is (58.976/25.852 − 1.5)/(16.00 + 1) = 45.96×10⁻³. Between two phases at equilibrium the difference of their 1000 ln β is the vibrational part of the fractionation, per thousand. In the heaviest elements the nucleus's size matters more.

| Element | Atoms | Nearest neighbour (Å) | K at 20 K (meV) | K at 300 K | K at 600 K | Force constant (N/m) | 1000 ln β at 300 K | At 600 K |
| --- | --- | --- | --- | --- | --- | --- | --- | --- |
| O | 6 | 1.848 | 48.830 | 58.976 | 88.725 | 295 | 45.96 | 12.71 |
| O | 6 | 1.777 | 50.496 | 60.698 | 89.816 | 325 | 49.88 | 13.95 |
| O | 6 | 1.846 | 48.722 | 58.805 | 88.618 | 292 | 45.57 | 12.59 |
| As | 6 | 1.777 | 30.787 | 48.622 | 82.867 | 650 | 5.02 | 1.35 |
| Er | 2 | 2.266 | 11.609 | 40.261 | 78.317 | 204 | 0.34 | 0.09 |

## Limits

The motion is harmonic, so the peaks are symmetric. These values have no error bar of their own. With the force constants interpolated between the supercell's own wave vectors, S2 has imaginary modes down to 0.25i THz, which are left out of any sum that meets them. At q = (1/14, −1/14, −1/14) in the conventional cell's reciprocal axes, interpolation gives 0.25i THz, and a supercell that holds that wave vector gives 0.48 THz. So that mode is an artefact of the interpolation. No separate long-range electric term is added to the phonons, so the splitting of longitudinal from transverse optical modes is missing at Γ and rough near it.
